# Inelastic neutron scattering: Y3Ga5B8O24, polymorph F2

The nominal charges in Y3Ga5B8O24 are Y +3, Ga +3, B +3 and O -2.

The phonons here are calculated in the learned interatomic potential that was used for the structure search.

A neutron that creates a phonon loses that phonon's energy, so the scattering at each momentum transfer Q maps the spectrum. For one mode of angular frequency ω and eigenvector e, the strength is |Σ b·exp(−Q·U·Q/2)·(Q·e)/√m|²·(n + 1)·ħ/(2ω). Σ runs over the primitive cell's N atoms, b is the natural element's coherent scattering length in pymatgen's table, U the atom's mean square displacement, m its mass and n the mode's occupation. The dynamical matrix is taken at Q with the atoms' positions in its phases, so e already holds the phase factor through which the atoms interfere. S(Q, E) is the sum of the strengths in an energy bin, averaged over the directions of Q, and divided by N and by the bin's width. Modes under 0.1 THz are left out.

Polymorph F2's values are those of ordering F2-1 (C2, 40 atoms) alone. It stands for 100% of the weight at 300 K, which is its own and that of any other orderings that weren't calculated and are assigned to it. It is periodic, so disorder among the sites isn't included.

## Polymorph F2

The phonons are the learned potential's, from a supercell of 3560 atoms. In each of 40 shells of Q, 0.25 1/Å thick, 100 vectors were drawn at random. The table gives S(Q, E) in thousandths of fm² per meV and atom, averaged over ranges of Q in 1/Å. Empty rows are skipped. Below the optical modes the scattering comes from few of the vectors, and is the least sure. Warming fills the low modes, but its thermal factor also weakens every one-phonon line, so the warm spectrum can lie under the cold one at high energies.

| Energy (meV) | 20 K, Q 0 to 2 | 20 K, Q 2 to 4 | 20 K, Q 4 to 6 | 20 K, Q 6 to 8 | 20 K, Q 8 to 10 | 300 K, Q 2 to 10 |
| --- | --- | --- | --- | --- | --- | --- |
| 0.0 to 2.6 | 0.3 | 4.6 | 33.3 | 61.9 | 44.3 | 244.2 |
| 2.6 to 5.2 | 0.7 | 11.7 | 26.1 | 49.2 | 67.2 | 157.7 |
| 5.2 to 7.7 | 0.7 | 12.9 | 26.5 | 60.5 | 90.3 | 135.2 |
| 7.7 to 10.3 | 0.7 | 14.2 | 34.8 | 67.0 | 109.7 | 133.6 |
| 10.3 to 12.9 | 0.9 | 15.0 | 36.6 | 72.5 | 109.9 | 115.2 |
| 12.9 to 15.5 | 1.0 | 13.4 | 33.3 | 63.4 | 98.8 | 90.4 |
| 15.5 to 18.1 | 1.1 | 13.2 | 35.0 | 64.8 | 92.6 | 79.5 |
| 18.1 to 20.7 | 1.1 | 11.3 | 30.9 | 58.5 | 85.9 | 64.4 |
| 20.7 to 23.2 | 1.4 | 15.1 | 40.5 | 78.3 | 110.1 | 77.8 |
| 23.2 to 25.8 | 1.9 | 15.6 | 42.2 | 84.9 | 114.1 | 76.3 |
| 25.8 to 28.4 | 2.1 | 14.3 | 40.5 | 72.8 | 104.7 | 65.6 |
| 28.4 to 31.0 | 2.2 | 15.0 | 40.3 | 70.5 | 108.1 | 63.5 |
| 31.0 to 33.6 | 2.1 | 12.7 | 38.0 | 63.5 | 94.8 | 54.4 |
| 33.6 to 36.2 | 2.1 | 12.4 | 35.3 | 61.5 | 94.9 | 50.6 |
| 36.2 to 38.7 | 1.8 | 12.1 | 30.7 | 51.8 | 81.2 | 42.7 |
| 38.7 to 41.3 | 1.5 | 9.4 | 27.2 | 43.7 | 65.9 | 34.2 |
| 41.3 to 43.9 | 1.2 | 8.7 | 22.1 | 36.2 | 57.8 | 28.1 |
| 43.9 to 46.5 | 1.6 | 8.9 | 25.8 | 43.2 | 63.2 | 31.5 |
| 46.5 to 49.1 | 1.7 | 8.5 | 25.1 | 41.3 | 62.2 | 30.8 |
| 49.1 to 51.6 | 1.7 | 6.9 | 22.5 | 36.5 | 55.3 | 27.1 |
| 51.6 to 54.2 | 1.4 | 6.0 | 16.6 | 30.0 | 42.2 | 20.9 |
| 54.2 to 56.8 | 1.3 | 5.5 | 17.3 | 28.9 | 42.7 | 20.4 |
| 56.8 to 59.4 | 1.2 | 4.4 | 13.0 | 21.0 | 35.2 | 15.9 |
| 59.4 to 62.0 | 0.9 | 2.8 | 9.5 | 16.6 | 24.7 | 11.5 |
| 62.0 to 64.6 | 0.7 | 2.1 | 7.3 | 12.6 | 18.1 | 8.4 |
| 64.6 to 67.1 | 0.0 | 0.1 | 0.4 | 0.4 | 0.7 | 0.3 |
| 72.3 to 74.9 | 0.4 | 2.5 | 11.1 | 15.2 | 24.3 | 10.9 |
| 74.9 to 77.5 | 0.4 | 2.3 | 9.6 | 15.3 | 25.1 | 10.6 |
| 77.5 to 80.1 | 0.3 | 1.9 | 7.5 | 12.8 | 18.5 | 7.9 |
| 80.1 to 82.6 | 0.8 | 4.0 | 18.7 | 28.0 | 44.1 | 19.7 |
| 82.6 to 85.2 | 0.8 | 3.2 | 14.0 | 21.5 | 35.6 | 14.9 |
| 85.2 to 87.8 | 0.8 | 3.7 | 16.5 | 23.4 | 37.0 | 15.5 |
| 87.8 to 90.4 | 0.1 | 1.7 | 5.2 | 8.8 | 13.8 | 5.9 |
| 90.4 to 93.0 | 0.1 | 2.0 | 8.1 | 12.0 | 18.1 | 8.0 |
| 93.0 to 95.5 | 0.2 | 4.7 | 13.4 | 21.3 | 34.3 | 14.8 |
| 95.5 to 98.1 | 0.1 | 2.6 | 7.4 | 12.1 | 18.8 | 8.6 |
| 98.1 to 100.7 | 0.0 | 0.2 | 0.6 | 0.8 | 1.6 | 0.6 |
| 100.7 to 103.3 | 0.0 | 0.0 | 0.0 | 0.0 | 0.0 | 0.0 |
| 116.2 to 118.8 | 0.2 | 0.9 | 2.8 | 5.4 | 7.6 | 3.3 |
| 118.8 to 121.4 | 0.3 | 0.9 | 3.0 | 5.4 | 7.8 | 3.3 |
| 121.4 to 124.0 | 1.0 | 3.1 | 10.2 | 19.4 | 28.1 | 12.3 |
| 124.0 to 126.5 | 0.1 | 0.2 | 0.9 | 1.8 | 2.4 | 1.1 |
| 126.5 to 129.1 | 0.7 | 1.4 | 5.7 | 10.1 | 14.7 | 5.9 |
| 147.2 to 149.8 | 0.1 | 0.5 | 0.8 | 1.8 | 3.4 | 1.4 |
| 149.8 to 152.4 | 0.2 | 1.9 | 2.6 | 7.3 | 9.9 | 4.6 |
| 152.4 to 154.9 | 0.2 | 1.8 | 2.2 | 5.3 | 7.7 | 3.6 |
| 154.9 to 157.5 | 0.2 | 2.8 | 3.2 | 8.8 | 13.3 | 5.9 |
| 157.5 to 160.1 | 0.2 | 3.3 | 3.9 | 10.6 | 15.0 | 6.9 |
| 160.1 to 162.7 | 0.2 | 2.4 | 3.0 | 8.0 | 12.9 | 5.5 |
| 162.7 to 165.3 | 0.2 | 2.2 | 2.9 | 7.3 | 10.9 | 4.8 |
| 165.3 to 167.9 | 0.1 | 2.1 | 2.5 | 6.7 | 9.9 | 4.4 |
| 167.9 to 170.4 | 0.2 | 2.6 | 3.0 | 7.7 | 11.2 | 4.9 |
| 170.4 to 173.0 | 0.1 | 1.1 | 1.2 | 2.9 | 4.6 | 2.0 |
| 173.0 to 175.6 | 0.1 | 0.7 | 0.8 | 2.2 | 3.0 | 1.4 |
| 175.6 to 178.2 | 0.0 | 0.8 | 0.9 | 2.5 | 3.3 | 1.6 |
| 178.2 to 180.8 | 0.1 | 0.5 | 0.5 | 1.8 | 2.4 | 1.1 |
| 180.8 to 183.3 | 0.0 | 0.9 | 1.0 | 2.4 | 3.8 | 1.6 |
| 183.3 to 185.9 | 0.0 | 0.0 | 0.0 | 0.0 | 0.0 | 0.0 |

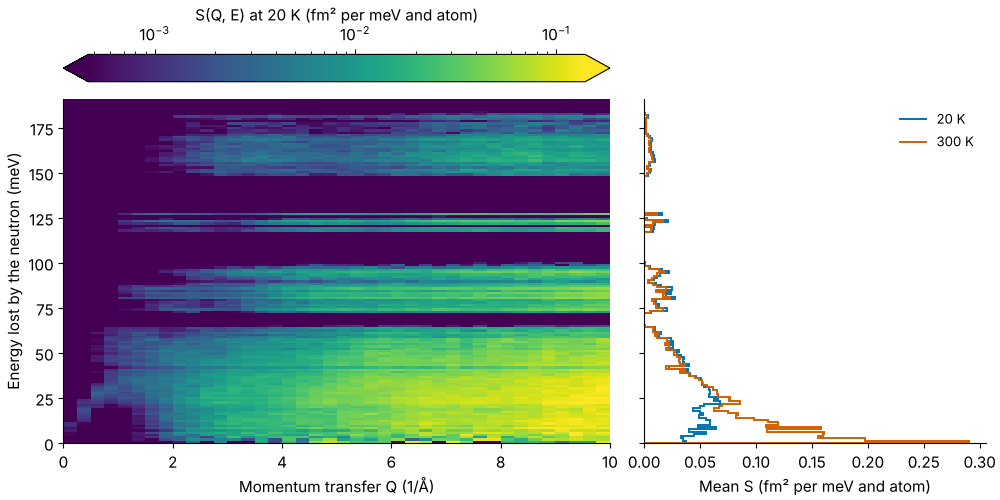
The coherent one-phonon scattering by a powder of F2 at 20 K (left, on a logarithmic scale), and its mean over Q from 2 to 10 1/Å at two temperatures (right). The speckle comes from sampling 100 vectors in each shell of Q.

These are the peaks of the mean spectrum at 20 K. A peak is a bin, 1.29 meV wide, that stands over three combined standard errors above the dip between it and any higher one. The search starts after the first bin that lies wholly above 0.1 THz, and at most the ten highest are listed.

| Energy (meV) | THz | S (fm² per meV and atom) | Standard error of S over ten batches of directions |
| --- | --- | --- | --- |
| 5.8 | 1.40 | 0.0553 | ±0.0031 |
| 8.4 | 2.03 | 0.0643 | ±0.0017 |
| 11.0 | 2.65 | 0.0585 | ±0.0015 |
| 22.6 | 5.46 | 0.0682 | ±0.0012 |
| 25.2 | 6.09 | 0.0657 | ±0.0006 |
| 40.7 | 9.83 | 0.0390 | ±0.0010 |
| 43.3 | 10.46 | 0.0405 | ±0.0010 |
| 53.6 | 12.96 | 0.0254 | ±0.0005 |
| 56.2 | 13.58 | 0.0256 | ±0.0007 |
| 80.7 | 19.51 | 0.0275 | ±0.0006 |

## Limits

The bars cover the sampling alone. Incoherent scattering, absorption, scattering by several phonons and the modes' widths are left out, as is which Q and E an instrument can reach. With the force constants interpolated between the supercell's own wave vectors, F2 has imaginary modes down to 1.05i THz, which are left out of any sum that meets them. At q = (1, 0, 0) in the conventional cell's reciprocal axes, interpolation gives 1.05i THz, and a supercell that holds that wave vector gives 1.08i THz. So the structure may distort when cold, and values that hang on the lowest modes are unsure. No separate long-range electric term is added to the phonons, so the splitting of longitudinal from transverse optical modes is missing at Γ and rough near it. Neutrons are strongly absorbed by natural B, and that absorption is left out.
